# X-ray absorption at the K edges: Lu6GeAu, polymorph F1

Lu6GeAu is treated as an alloy, with no charges.

At a K edge an X-ray lifts a 1s electron into the empty states that have p character at the same atom. The edge's place follows the atom's charge, and its shape the neighbours' arrangement, so it is a fingerprint of the site that needs no long-range order. An electron-loss spectrum at small angles has the same shape.

The hole pulls those states down, so it is put in. For each absorbing site a supercell is converged in r²SCAN at a cutoff of 450 eV, with the atoms held and one electron taken from that atom's 1s shell. With that density held, many more bands are found on a mesh at least as fine, and VASP sums the dipole transitions into the imaginary permittivity ε₂. It prints that multiplied by the factor CH_AMPLIFICATION, and the cross-section is σ = ωε₂V/c, with V the supercell's volume.

A transition's energy is the cost of making the hole, plus the empty level's own energy, which in a metal is counted from the Fermi level. That holds a constant of the absorber's PAW file, so only differences between crystals have meaning. The absorbing atom can have a fuller PAW file than the others, with its hole or without, so one supercell's energy and count of electrons can differ from one absorbing element to the next. The holes are made on sites that are picked to differ in the ground state's core levels and in neighbours, and each stands for the sites that are most like it in both. Quadrupole transitions, spin–orbit coupling, vibrations, multiplets and the hole's lifetime are left out.

Ordering of polymorph F1: F1-1, Pmc21, 32 atoms, standing for orderings with 87% of the polymorph's weight at 300 K. Taken as metals: Lu6GeAu, Lu2Au, Lu5Ge3, Lu.

For reference, Lu2Au, Lu5Ge3 and Lu are relaxed in the same way and put through the same calculation. They made up the lowest mixture of competing phases at 0 K in the learned potential of the structure search. DFT may favour another mixture, so a sample that split could hold other phases, with other spectra.

## Lu6GeAu, polymorph F1, ordering F1-1

Within 0.02 Å its space group is Pmc21, and its cell of 32 atoms has these vectors in Å, which fix x, y and z: a₁ = (0.0000, 0.0000, 7.1931); a₂ = (9.1618, 0.0000, 0.0000); a₃ = (0.0000, 12.4681, 0.0000). Each atom's number in VASP's tables for this cell (a supercell has its own), its site and its fractional coordinates are:

```
  1 Ge1   0.35910 0.50000 0.16718
  2 Ge2   0.61016 0.00000 0.91278
  3 Ge1   0.85910 0.50000 0.83282
  4 Ge2   0.11016 0.00000 0.08722
  5 Lu1   0.59013 0.69764 0.28529
  6 Lu2   0.54884 0.30455 0.79718
  7 Lu1   0.09013 0.69764 0.71471
  8 Lu2   0.04884 0.30455 0.20282
  9 Lu3   0.20363 0.50000 0.95027
 10 Lu4   0.74466 0.00000 0.16751
 11 Lu3   0.70363 0.50000 0.04973
 12 Lu4   0.24466 0.00000 0.83249
 13 Lu5   0.46670 0.19177 0.53338
 14 Lu6   0.40639 0.79803 0.04623
 15 Lu6   0.40639 0.20197 0.04623
 16 Lu5   0.46670 0.80823 0.53338
 17 Lu5   0.96670 0.19177 0.46662
 18 Lu6   0.90639 0.79803 0.95377
 19 Lu6   0.90639 0.20197 0.95377
 20 Lu5   0.96670 0.80823 0.46662
 21 Lu1   0.59013 0.30236 0.28529
 22 Lu2   0.54884 0.69545 0.79718
 23 Lu1   0.09013 0.30236 0.71471
 24 Lu2   0.04884 0.69545 0.20282
 25 Lu7   0.79833 0.00000 0.70165
 26 Lu8   0.74661 0.50000 0.58081
 27 Lu7   0.29833 0.00000 0.29835
 28 Lu8   0.24661 0.50000 0.41919
 29 Au1   0.68014 0.00000 0.39169
 30 Au2   0.36624 0.50000 0.63819
 31 Au1   0.18014 0.00000 0.60831
 32 Au2   0.86624 0.50000 0.36181
```

| Site | Atoms in the cell | Neighbours (within 1.2 times either atom's nearest, as they are or scaled by covalent radii, with no atom but hydrogen between; a cation among anions lists only those) |
| --- | --- | --- |
| Ge1 | 2 | 9 Lu at 2.87–3.24 Å |
| Ge2 | 2 | 9 Lu at 2.81–3.32 Å |
| Lu1 | 4 | 2 Au at 2.85–3.14 Å; 1 Ge at 2.87 Å; 9 Lu at 3.33–3.67 Å; 1 Lu at 4.03 Å |
| Lu2 | 4 | 2 Ge at 2.90–3.17 Å; 1 Au at 2.98 Å; 11 Lu at 3.36–4.03 Å |
| Lu3 | 2 | 2 Ge at 2.88–2.93 Å; 12 Lu at 3.32–3.80 Å |
| Lu4 | 2 | 1 Ge at 2.81 Å; 1 Au at 2.83 Å; 1 Ge at 3.32 Å; 9 Lu at 3.33–3.60 Å |
| Lu5 | 4 | 3 Au at 2.87–3.19 Å; 10 Lu at 3.37–3.69 Å |
| Lu6 | 4 | 3 Ge at 2.87–3.14 Å; 11 Lu at 3.32–3.78 Å |
| Lu7 | 2 | 1 Ge at 2.96 Å; 1 Au at 2.98 Å; 11 Lu at 3.48–3.73 Å |
| Lu8 | 2 | 2 Au at 2.83–2.86 Å; 1 Ge at 3.24 Å; 8 Lu at 3.49–3.54 Å |
| Au1 | 2 | 8 Lu at 2.83–3.14 Å |
| Au2 | 2 | 8 Lu at 2.83–3.19 Å |

Its holes are made in a supercell of 64 atoms, in which a hole's images lie at least 11.6 Å away. It has no gap, so the electron stays in the cell, at the Fermi level.

A hole in Ge1's 1s shell, on a 3×3×3 mesh. The settings with the hole are below, and then the last cycles without it and with it.

```
ENCUT = 450
LREAL = Auto
NBANDS = 689
ISMEAR = 0
SIGMA = 0.1
METAGGA = R2SCAN
ICORELEVEL = 2
CLNT = 1
CLN = 1
CLL = 0
CLZ = 1
NELECT = 1321.0

       N       E                     dE             d eps       ncg     rms          rms(c)
DAV:  14    -0.237462859521E+04   -0.20596E-03   -0.12963E-03 13785   0.201E-01    0.422E-02
DAV:  15    -0.237462865814E+04   -0.62928E-04   -0.62377E-04 11355   0.593E-02
   1 F= -.23746287E+04 E0= -.23744819E+04  d E =-.293548E+00
the core state eigenenergies are
   1-  1s -11020.0469  2s  -1385.5192  2p  -1213.7796  3s   -169.0364  3p   -115.3795
       3d    -27.0099

       N       E                     dE             d eps       ncg     rms          rms(c)
DAV:  14    -0.204994743078E+04   -0.13716E-03   -0.11335E-03 12000   0.137E-01    0.471E-02
DAV:  15    -0.204994745049E+04   -0.19704E-04   -0.20715E-04 11025   0.367E-02
   1 F= -.20499475E+04 E0= -.20498088E+04  d E =-.277381E+00
```

The transitions use 1620 bands on a 4×4×3 mesh, and are amplified 5e+06 times. These are VASP's rows round the strongest, with the energy in eV on its own scale and ε₂ along xx, yy and zz, cut of the off-diagonal columns, which aren't used:

```
  10970.531394523112      0.447114050131      0.264627240588      0.645618156211
  10970.556490715966      0.480636832628      0.221840253813      0.758428875959
  10970.581586908820      0.494020161454      0.201140948606      0.774114408722
  10970.606683101674      0.528164103216      0.202123455594      0.708886689738
  10970.631779294530      0.550901290653      0.224056278799      0.654109660539
  10970.656875487384      0.520212815234      0.272275287876      0.674492445905
  10970.681971680238      0.464690147510      0.330920311516      0.734480949365
  10970.707067873092      0.437705416047      0.359044471278      0.721908871011
  10970.732164065948      0.452689782925      0.345254553626      0.598328053874
  10970.757260258802      0.464972759750      0.318621363087      0.445825115666
  10970.782356451657      0.442468120574      0.305791086181      0.356230077440
  10970.807452644511      0.421412703412      0.315733715139      0.360727321277
  10970.832548837367      0.424613482784      0.330882248851      0.421988318665
```

In the strongest row the mean of xx, yy and zz is 0.51, so before any further broadening σ = 10970.7 eV × (0.51/5e+06) × 1643 Å³/(ħc = 1973.3 eV Å) = 0.0932 Mb, as 1 Å² is 100 Mb. The table's scale differs from the bands' by a constant, and on theirs that row is at 10.78 eV.

With the PAW file's arbitrary constant, the hole changes the energy by (-2049.809) − (-2374.482) = 324.673 eV, and the lowest empty level is at 3.205 eV, with the Fermi level at 3.205. So on the scale with that constant, which isn't the photon's energy, the transitions begin at 324.673 eV. This site stands for Ge1, Ge2.

## Lu2Au, a competing phase

Within 0.02 Å its space group is Pnma, and its cell of 12 atoms has these vectors in Å, which fix x, y and z: a₁ = (0.0000, -4.7946, 0.0000); a₂ = (-6.8867, 0.0000, 0.0000); a₃ = (0.0000, 0.0000, -8.6776). Each atom's number in VASP's tables for this cell (a supercell has its own), its site and its fractional coordinates are:

```
  1 Lu1   0.25000 0.64920 0.07797
  2 Lu1   0.25000 0.14920 0.42203
  3 Lu1   0.75000 0.35080 0.92203
  4 Lu1   0.75000 0.85080 0.57797
  5 Lu2   0.25000 0.01567 0.82133
  6 Lu2   0.25000 0.51567 0.67867
  7 Lu2   0.75000 0.98433 0.17868
  8 Lu2   0.75000 0.48433 0.32132
  9 Au1   0.25000 0.24232 0.10045
 10 Au1   0.25000 0.74232 0.39955
 11 Au1   0.75000 0.75768 0.89955
 12 Au1   0.75000 0.25768 0.60045
```

| Site | Atoms in the cell | Neighbours (within 1.2 times either atom's nearest, as they are or scaled by covalent radii, with no atom but hydrogen between; a cation among anions lists only those) |
| --- | --- | --- |
| Lu1 | 4 | 4 Au at 2.81–2.95 Å; 8 Lu at 3.37–3.58 Å |
| Lu2 | 4 | 3 Au at 2.88–3.06 Å; 10 Lu at 3.37–3.93 Å |
| Au1 | 4 | 7 Lu at 2.81–3.06 Å |

Its holes are made in a supercell of 48 atoms, in which a hole's images lie at least 11.1 Å away. It has no gap, so the electron stays in the cell, at the Fermi level.

## Lu5Ge3, a competing phase

Within 0.02 Å its space group is P63/mcm, and its cell of 16 atoms has these vectors in Å, which fix x, y and z: a₁ = (0.0000, 0.0000, 6.1616); a₂ = (8.2311, 0.0000, 0.0000); a₃ = (-4.1156, 7.1284, 0.0000). Each atom's number in VASP's tables for this cell (a supercell has its own), its site and its fractional coordinates are:

```
  1 Ge1   0.25000 0.39325 0.39325
  2 Ge1   0.25000 0.60675 0.00000
  3 Ge1   0.25000 0.00000 0.60675
  4 Ge1   0.75000 0.60675 0.60675
  5 Ge1   0.75000 0.39325 0.00000
  6 Ge1   0.75000 0.00000 0.39325
  7 Lu1   0.50000 0.66667 0.33333
  8 Lu1   0.50000 0.33333 0.66667
  9 Lu1   0.00000 0.33333 0.66667
 10 Lu1   0.00000 0.66667 0.33333
 11 Lu2   0.25000 0.75882 0.75882
 12 Lu2   0.25000 0.24118 0.00000
 13 Lu2   0.25000 0.00000 0.24118
 14 Lu2   0.75000 0.24118 0.24118
 15 Lu2   0.75000 0.75882 0.00000
 16 Lu2   0.75000 0.00000 0.75882
```

| Site | Atoms in the cell | Neighbours (within 1.2 times either atom's nearest, as they are or scaled by covalent radii, with no atom but hydrogen between; a cation among anions lists only those) |
| --- | --- | --- |
| Ge1 | 6 | 9 Lu at 2.83–3.33 Å |
| Lu1 | 4 | 6 Ge at 2.96 Å; 2 Lu at 3.08 Å; 6 Lu at 3.54 Å |
| Lu2 | 6 | 5 Ge at 2.83–3.33 Å; 10 Lu at 3.44–3.66 Å |

Its holes are made in a supercell of 48 atoms, in which a hole's images lie at least 10.3 Å away. It has no gap, so the electron stays in the cell, at the Fermi level.

A hole in Ge1's 1s shell, on a 3×3×3 mesh. The settings with the hole are below, and then the last cycles without it and with it.

```
ENCUT = 450
LREAL = Auto
NBANDS = 433
ISMEAR = 0
SIGMA = 0.1
METAGGA = R2SCAN
ICORELEVEL = 2
CLNT = 1
CLN = 1
CLL = 0
CLZ = 1
NELECT = 823.0

       N       E                     dE             d eps       ncg     rms          rms(c)
DAV:  13    -0.143331258960E+04   -0.11231E-03   -0.83685E-04  7260   0.124E-01    0.304E-02
DAV:  14    -0.143331260381E+04   -0.14206E-04   -0.16275E-04  7050   0.452E-02
   1 F= -.14333126E+04 E0= -.14332552E+04  d E =-.114767E+00
the core state eigenenergies are
   1-  1s -11019.9595  2s  -1385.4126  2p  -1213.6758  3s   -168.8877  3p   -115.2289
       3d    -26.8494

       N       E                     dE             d eps       ncg     rms          rms(c)
DAV:  10    -0.110827195039E+04   -0.17538E-03   -0.34422E-03  9330   0.179E-01    0.244E-01
DAV:  11    -0.110827193590E+04    0.14484E-04   -0.31548E-04  8090   0.111E-01
   1 F= -.11082719E+04 E0= -.11082137E+04  d E =-.116446E+00
```

The transitions use 1020 bands on a 4×4×4 mesh, and are amplified 5e+06 times. These are VASP's rows round the strongest, with the energy in eV on its own scale and ε₂ along xx, yy and zz, cut of the off-diagonal columns, which aren't used:

```
  10966.304733058932      0.139288574286      0.251428899363      0.541574416290
  10966.329783390980      0.124387025469      0.221270298825      0.492218928579
  10966.354833723030      0.115706689798      0.210542568477      0.414499967460
  10966.379884055077      0.115642146796      0.231646047624      0.444324013168
  10966.404934387127      0.129534827930      0.283102125085      0.681044403056
  10966.429984719174      0.150476259945      0.339666100033      1.031264269257
  10966.455035051224      0.162058970232      0.366725069479      1.260583031415
  10966.480085383271      0.157741861334      0.349477977964      1.199668384679
  10966.505135715321      0.144360805813      0.303839865149      0.894219772638
  10966.530186047368      0.134080410072      0.263676567902      0.563026517624
  10966.555236379418      0.133113682885      0.249612687809      0.377750736466
  10966.580286711465      0.134266055869      0.243124740887      0.349230809900
  10966.605337043515      0.131252345996      0.219604479322      0.426226998256
```

In the strongest row the mean of xx, yy and zz is 0.596, so before any further broadening σ = 10966.5 eV × (0.596/5e+06) × 1085 Å³/(ħc = 1973.3 eV Å) = 0.0719 Mb, as 1 Å² is 100 Mb. The table's scale differs from the bands' by a constant, and on theirs that row is at 6.55 eV.

With the PAW file's arbitrary constant, the hole changes the energy by (-1108.214) − (-1433.255) = 325.042 eV, and the lowest empty level is at 3.619 eV, with the Fermi level at 3.620. So on the scale with that constant, which isn't the photon's energy, the transitions begin at 325.040 eV. This site stands for Ge1.

## Lu, a competing phase

Within 0.02 Å its space group is P63/mmc, and its cell of 2 atoms has these vectors in Å, which fix x, y and z: a₁ = (3.4940, 0.0000, 0.0000); a₂ = (-1.7470, 3.0259, 0.0000); a₃ = (0.0000, 0.0000, 5.4260). Each atom's number in VASP's tables for this cell (a supercell has its own), its site and its fractional coordinates are:

```
  1 Lu1   0.33333 0.66667 0.75000
  2 Lu1   0.66667 0.33333 0.25000
```

| Site | Atoms in the cell | Neighbours (within 1.2 times either atom's nearest, as they are or scaled by covalent radii, with no atom but hydrogen between; a cation among anions lists only those) |
| --- | --- | --- |
| Lu1 | 2 | 12 Lu at 3.38–3.49 Å |

Its holes are made in a supercell of 32 atoms, in which a hole's images lie at least 10.7 Å away. It has no gap, so the electron stays in the cell, at the Fermi level.

## The spectra

Each is the mean over directions and sites, broadened by a Gaussian of 0.7 eV and a Lorentzian of 0.4 eV. Energies are counted from where the reference's curve first reaches half its greatest height. Two crystals' maxima need not be the same features. So the reference's whole curve is moved, in steps of 0.01 eV up to 4 either way, and scaled, until it fits the other best by least squares, leaving out the last 4 eV. The misfit is the root mean square of what is left, as a share of the curve's own, and the shift is given only where that is under 15%. Transitions are kept up to 20 eV above the lowest empty level, or until bands run out, so an edge with weak low states ends soon after its main peak. A charged cell's images would raise a tightly bound final state by their energy and lower a free one by as much, so they aren't corrected for. The error bar is the largest of the difference between two crystals' image energies, the fit's own uncertainty, taken as half the range of shifts whose misfit is within a tenth of the best, and the spectra's step of 0.05 eV. Lu's edge in Lu6GeAu wasn't calculated. Au's edge in Lu6GeAu wasn't calculated. In F1-1 these sites' edges stand in for their element's other sites: Ge1 (of 2 sites).

### Ge

The curves' zero, the half height of Lu5Ge3's, lies at 327.29 eV on the scale with the file's constant. The cross-sections are in Mb per atom.

| Energy (eV) | Lu6GeAu (F1) | Lu5Ge3 |
| --- | --- | --- |
| -5.60 | 0.000121 | 0.000122 |
| -5.35 | 0.000146 | 0.000156 |
| -5.10 | 0.000181 | 0.000197 |
| -4.85 | 0.000226 | 0.000244 |
| -4.60 | 0.000282 | 0.000297 |
| -4.35 | 0.000355 | 0.000358 |
| -4.10 | 0.000453 | 0.000433 |
| -3.85 | 0.000592 | 0.000526 |
| -3.60 | 0.00082 | 0.000655 |
| -3.35 | 0.00126 | 0.00084 |
| -3.10 | 0.00217 | 0.00115 |
| -2.85 | 0.0038 | 0.00175 |
| -2.60 | 0.00595 | 0.0029 |
| -2.35 | 0.0079 | 0.00475 |
| -2.10 | 0.00937 | 0.00713 |
| -1.85 | 0.0105 | 0.00962 |
| -1.60 | 0.0112 | 0.0119 |
| -1.35 | 0.0113 | 0.0137 |
| -1.10 | 0.0111 | 0.015 |
| -0.85 | 0.0112 | 0.0161 |
| -0.60 | 0.0116 | 0.0176 |
| -0.35 | 0.0125 | 0.0203 |
| -0.10 | 0.0138 | 0.0246 |
| +0.15 | 0.0159 | 0.0297 |
| +0.40 | 0.0193 | 0.0341 |
| +0.65 | 0.0236 | 0.0366 |
| +0.90 | 0.028 | 0.0372 |
| +1.15 | 0.0316 | 0.0365 |
| +1.40 | 0.0344 | 0.0354 |
| +1.65 | 0.0363 | 0.0345 |
| +1.90 | 0.0375 | 0.0346 |
| +2.15 | 0.0384 | 0.0361 |
| +2.40 | 0.04 | 0.0391 |
| +2.65 | 0.0431 | 0.0429 |
| +2.90 | 0.0478 | 0.0466 |
| +3.15 | 0.0537 | 0.049 |
| +3.40 | 0.0598 | 0.0502 |
| +3.65 | 0.0648 | 0.051 |
| +3.90 | 0.0677 | 0.0517 |
| +4.15 | 0.0683 | 0.0516 |
| +4.40 | 0.068 | 0.0506 |
| +4.65 | 0.0683 | 0.05 |
| +4.90 | 0.0682 | 0.0503 |
| +5.15 | 0.0657 | 0.0501 |
| +5.40 | 0.0608 | 0.0493 |
| +5.65 | 0.0554 | 0.0489 |
| +5.90 | 0.0507 | 0.0484 |
| +6.15 | 0.0462 | 0.0475 |
| +6.40 | 0.0413 | 0.0468 |
| +6.65 | 0.0363 | 0.0463 |
| +6.90 | 0.0322 | 0.0454 |
| +7.15 | 0.0292 | 0.044 |
| +7.40 | 0.0271 | 0.0423 |
| +7.65 | 0.0259 | 0.0398 |
| +7.90 | 0.0254 | 0.0365 |
| +8.15 | 0.0253 | 0.0331 |
| +8.40 | 0.0257 | 0.0302 |
| +8.65 | 0.0263 | 0.0283 |
| +8.90 | 0.0267 | 0.0277 |
| +9.15 | 0.0268 | 0.0282 |
| +9.40 | 0.0271 | 0.029 |
| +9.65 | 0.0275 | 0.0287 |
| +9.90 | 0.0278 | 0.0274 |
| +10.15 | 0.0278 | 0.0256 |
| +10.40 | 0.0272 | 0.0241 |
| +10.65 | 0.0264 | 0.0232 |
| +10.90 | 0.0259 | 0.023 |
| +11.15 | 0.0261 | 0.0234 |
| +11.40 | 0.0266 | 0.0239 |
| +11.65 | 0.027 | 0.0241 |
| +11.90 | 0.0268 | 0.0239 |
| +12.15 | 0.0259 | 0.0237 |
| +12.40 | 0.0246 | 0.0239 |
| +12.65 | 0.0232 | 0.024 |
| +12.90 | 0.0221 | 0.0237 |
| +13.15 | 0.0214 | 0.0228 |
| +13.40 | 0.0208 | 0.0219 |
| +13.65 | 0.0204 | 0.0215 |
| +13.90 | 0.0202 | 0.0213 |
| +14.15 | 0.0202 | 0.0211 |
| +14.40 | 0.0201 | 0.0208 |
| +14.65 | 0.0203 | 0.0203 |
| +14.90 | 0.0207 | 0.02 |
| +15.15 | 0.0212 | 0.0201 |
| +15.40 | 0.0213 | 0.0205 |
| +15.65 | 0.0211 | 0.0213 |
| +15.90 | 0.0208 | 0.0221 |
| +16.15 | 0.0206 | 0.0225 |
| +16.40 |  | 0.0225 |
| +16.65 |  | 0.022 |

| Element | Phase | Reference | Up to five most prominent maxima, in eV (height in Mb) | Misfit to the reference (%) | Shift that aligns them (eV) |
| --- | --- | --- | --- | --- | --- |
| Ge | Lu6GeAu (F1) | Lu5Ge3 | +4.8 (0.0684), +10.0 (0.0279) | 22.8 | shapes differ |
| Ge | Lu5Ge3 | Lu5Ge3 | +0.9 (0.0372), +4.0 (0.0519) | the reference |  |

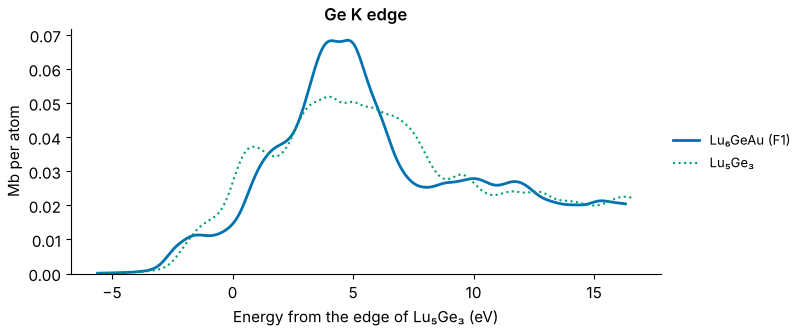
The K edges of a powder of Lu6GeAu (F1) and of its competing phases, with a whole core hole, in r²SCAN. Lines are broadened by a Gaussian of 0.7 eV and a Lorentzian of 0.4 eV. The hole's lifetime isn't included, and would blur a heavy element's edge much more.

## Wall times

Each is the whole time from the start to the converged result. Like runs can differ several times over from one machine to another.

```
VASP, r²SCAN, ground state, a hole in Ge1's 1s and its K edge, Lu6GeAu (F1-1), 64 atoms, 450 eV, 3×3×3 k-points, then 1620 bands on 4×4×3: 63.9 min on 60 virtual CPU cores (AMD EPYC)
VASP, r²SCAN, ground state, a hole in Ge1's 1s and its K edge, Lu5Ge3, 48 atoms, 450 eV, 3×3×3 k-points, then 1020 bands on 4×4×4: 20.8 min on 60 virtual CPU cores (AMD EPYC)
```
